# The orderings of Fe3Si4Se12F on framework F2

The nominal charges in Fe3Si4Se12F are Fe +3, Si +4, Se -2 and F -1. This lists ways in which its elements can be arranged on one framework, each relaxed, atoms and cell together. These energies come from a learned interatomic potential, not from DFT, and are for static structures at zero pressure.

Framework F2 was taken from state S10. In its cell of 40 atoms, Si and Fe share sites, which gives 3003 arrangements. With the shared sites taken as alike it has space group Pm, and 4 symmetry operations map the cell on itself. Symmetry leaves 879 distinct ones, and all were relaxed. In 159 the atoms left the framework as they relaxed.

The mean cell, in Å and degrees: a 7.068, b 7.055, c 21.913, α 85.2, β 94.9, γ 120.3
Its other atoms, in fractional coordinates:
Se 0.943 0.802 0.032
Se 0.086 0.139 0.408
Se 0.161 0.563 0.767
Se 0.296 0.432 0.256
Se 0.914 0.303 0.614
Se 0.799 0.427 0.316
Se 0.653 0.577 0.875
Se 0.897 0.824 0.557
Se 0.943 0.280 0.105
Se 0.086 0.640 0.462
Se 0.649 0.574 0.708
Se 0.163 0.560 0.945
Se 0.430 0.286 0.032
Se 0.588 0.639 0.408
Se 0.665 0.063 0.767
Se 0.797 0.933 0.258
Se 0.416 0.803 0.614
Se 0.300 0.925 0.317
Se 0.156 0.075 0.872
Se 0.390 0.328 0.554
Se 0.453 0.774 0.103
Se 0.589 0.143 0.461
Se 0.151 0.077 0.708
Se 0.666 0.063 0.945
F 0.714 0.522 0.174
F 0.215 0.012 0.170
The shared sites:
1 0.952 0.776 0.370
2 0.125 0.603 0.046
3 0.300 0.424 0.649
4 0.657 0.571 0.238
5 0.979 0.753 0.931
6 0.716 0.507 0.497
7 0.840 0.385 0.708
8 0.449 0.274 0.370
9 0.624 0.099 0.047
10 0.799 0.922 0.651
11 0.162 0.067 0.237
12 0.476 0.251 0.931
13 0.217 0.007 0.497
14 0.342 0.886 0.707

Each line gives the elements on the shared sites in that order, the space group before relaxing if it isn't P1, the number of arrangements that symmetry makes the same as this one, the relaxed volume in Å³/atom, and the energy in meV per atom above the lowest state of Fe3Si4Se12F that the search found. These are the 100 lowest of the 879, in no order.

Si Fe Fe Si Si Fe Si Si Fe Fe Si Fe Si Si, ×4, 24.35, +53.2
Fe Si Si Si Fe Si Fe Fe Fe Si Si Si Si Fe, Cm, ×2, 23.66, +56.4, left the framework
Si Si Fe Si Si Fe Si Fe Fe Fe Si Si Si Fe, ×4, 23.58, +53.8
Fe Si Si Si Si Fe Fe Si Fe Fe Si Si Fe Si, ×4, 23.36, +55.4
Fe Si Fe Si Si Fe Si Fe Si Si Si Fe Fe Si, Cm, ×2, 23.53, +45.4
Si Si Fe Si Si Fe Fe Si Fe Fe Si Si Fe Si, ×4, 23.84, +33.0
Fe Si Si Si Si Fe Si Fe Fe Fe Si Si Si Fe, ×4, 23.37, +53.4
Si Fe Fe Si Si Si Si Fe Si Fe Si Si Fe Fe, ×4, 23.56, +53.1
Fe Si Fe Si Si Fe Fe Si Si Si Si Si Fe Fe, Cm, ×2, 23.28, +43.7
Si Si Fe Si Fe Fe Si Si Fe Si Si Fe Fe Si, Cm, ×2, 24.10, +59.4
Fe Si Fe Si Si Fe Fe Fe Fe Si Si Si Si Si, ×4, 23.38, +53.1
Fe Si Fe Fe Si Fe Fe Fe Si Si Si Si Si Si, ×4, 23.17, +60.3
Fe Si Fe Si Fe Si Si Fe Fe Fe Si Si Si Si, Cm, ×2, 23.87, +56.7
Si Fe Fe Si Si Fe Si Si Fe Fe Si Si Fe Si, Pm, ×1, 23.79, +43.9
Si Fe Fe Si Si Fe Si Si Fe Si Si Fe Fe Si, Cm, ×2, 24.12, +60.9
Si Fe Fe Si Si Fe Fe Si Si Si Si Fe Fe Si, ×4, 24.49, +52.3
Fe Si Fe Si Si Fe Si Fe Si Fe Si Fe Si Si, ×4, 23.46, +32.2
Si Si Fe Si Si Fe Fe Fe Si Si Si Si Fe Fe, Cm, ×2, 23.16, +38.5
Fe Si Si Si Si Fe Fe Fe Si Si Si Si Fe Fe, Pm, ×1, 22.92, +18.3, left the framework
Si Si Fe Si Fe Fe Si Si Fe Fe Si Si Fe Si, Cm, ×2, 24.14, +34.5
Fe Si Fe Si Si Fe Si Fe Si Fe Si Si Fe Si, Pm, ×1, 23.49, +7.1
Fe Si Fe Fe Si Si Fe Fe Si Fe Si Si Si Si, Cm, ×2, 23.14, +58.7
Fe Si Fe Si Si Fe Si Si Fe Fe Si Si Si Fe, ×4, 23.57, +54.1
Fe Si Si Si Si Fe Fe Fe Si Si Si Fe Si Fe, ×4, 23.12, +59.0, left the framework
Fe Si Fe Si Si Fe Fe Si Si Fe Si Si Si Fe, ×4, 22.83, +37.9
Si Si Fe Si Fe Fe Si Si Fe Fe Si Fe Si Si, ×4, 24.47, +54.1
Fe Si Fe Si Fe Fe Fe Fe Si Si Si Si Si Si, ×4, 23.36, +52.6
Si Fe Fe Si Fe Fe Si Si Si Fe Si Si Fe Si, Cm, ×2, 24.18, +32.4
Fe Si Fe Fe Si Fe Si Si Si Fe Si Si Si Fe, ×4, 23.21, +54.8
Fe Si Fe Si Si Si Fe Fe Fe Fe Si Si Si Si, ×4, 23.45, +56.3
Si Si Fe Si Fe Fe Si Si Fe Fe Si Si Si Fe, ×4, 24.16, +53.3
Fe Si Fe Si Si Fe Fe Si Si Fe Si Fe Si Si, ×4, 23.49, +52.7
Si Si Fe Si Si Fe Fe Si Fe Si Si Si Fe Fe, Cm, ×2, 23.89, +50.9
Fe Fe Fe Si Si Fe Si Si Si Fe Si Fe Si Si, ×4, 23.92, +54.4
Fe Si Fe Fe Si Fe Si Si Si Fe Si Si Fe Si, ×4, 22.94, +44.1
Si Fe Fe Si Fe Si Si Si Si Fe Si Si Fe Fe, ×4, 24.21, +52.8
Fe Si Si Si Si Fe Fe Fe Si Si Si Fe Fe Si, ×4, 23.34, +55.5, left the framework
Fe Si Fe Si Si Fe Fe Si Si Fe Si Si Fe Si, ×4, 23.30, +26.1
Fe Si Fe Si Si Fe Si Si Fe Fe Si Si Fe Si, Cm, ×2, 23.48, +37.0
Si Si Fe Si Si Fe Fe Fe Si Si Si Fe Fe Si, ×4, 23.46, +55.6
Fe Si Fe Si Si Fe Si Fe Si Fe Si Si Si Fe, Cm, ×2, 23.43, +22.7
Fe Si Si Si Si Fe Si Fe Fe Fe Si Si Fe Si, Cm, ×2, 23.56, +47.1
Si Si Fe Si Fe Fe Fe Si Si Si Si Si Fe Fe, Cm, ×2, 23.79, +49.5
Fe Si Fe Si Si Fe Si Fe Si Si Si Fe Si Fe, ×4, 23.38, +53.2
Si Si Fe Si Si Fe Fe Si Fe Fe Si Si Si Fe, ×4, 23.69, +52.0
Fe Si Fe Si Si Fe Fe Si Si Si Si Fe Fe Si, ×4, 23.41, +59.3
Si Si Fe Si Si Fe Si Fe Fe Fe Si Si Fe Si, Cm, ×2, 23.50, +37.1
Si Si Fe Si Si Si Si Fe Si Fe Fe Si Fe Fe, ×4, 23.21, +54.3
Si Si Fe Si Si Si Fe Si Fe Fe Si Fe Si Fe, Cm, ×2, 24.48, +57.9, left the framework
Si Si Fe Si Si Fe Fe Fe Si Fe Si Fe Si Si, ×4, 23.50, +52.8
Fe Si Fe Si Si Si Fe Fe Si Fe Si Si Si Fe, Pm, ×1, 22.81, +37.5
Fe Si Fe Si Fe Fe Fe Si Si Si Si Si Fe Si, ×4, 23.40, +59.2
Si Fe Fe Si Fe Si Si Fe Si Fe Si Si Fe Si, ×4, 23.47, +57.0
Fe Si Fe Fe Si Si Si Fe Si Fe Si Si Si Fe, Cm, ×2, 23.07, +58.0
Si Si Fe Si Si Fe Fe Si Si Si Si Fe Fe Fe, Cm, ×2, 23.75, +49.5
Fe Si Fe Fe Si Si Fe Si Si Fe Si Si Fe Si, ×4, 23.03, +54.3
Fe Si Fe Si Fe Fe Si Fe Si Si Si Si Si Fe, ×4, 23.38, +53.0
Fe Si Si Si Si Fe Fe Fe Fe Si Si Si Fe Si, ×4, 23.08, +54.7, left the framework
Fe Si Fe Si Si Fe Si Si Si Fe Si Fe Fe Si, Cm, ×2, 23.43, +36.5
Si Si Fe Si Si Fe Fe Fe Fe Si Si Si Fe Si, ×4, 23.52, +56.2
Si Si Si Si Si Fe Fe Si Fe Fe Si Fe Fe Si, ×4, 24.24, +50.3
Fe Si Fe Si Si Si Si Fe Si Fe Fe Si Fe Si, Cm, ×2, 23.05, +39.0
Fe Si Fe Fe Si Fe Si Fe Si Si Si Si Si Fe, ×4, 23.17, +60.5
Fe Si Fe Si Si Fe Si Fe Fe Si Si Si Si Fe, ×4, 23.40, +53.5
Si Si Fe Si Si Fe Fe Si Si Fe Si Fe Si Fe, ×4, 23.65, +51.9
Fe Si Fe Si Fe Fe Si Si Fe Fe Si Si Si Si, ×4, 23.94, +54.6
Fe Si Fe Si Si Fe Fe Si Fe Si Si Si Fe Si, ×4, 23.48, +59.9
Si Si Fe Si Si Fe Si Fe Si Fe Si Fe Fe Si, Cm, ×2, 23.44, +36.5
Si Si Fe Si Si Fe Si Si Fe Fe Si Fe Si Fe, ×4, 23.73, +53.8
Fe Si Fe Si Si Fe Fe Fe Si Si Si Si Si Fe, ×4, 23.31, +31.6
Si Si Fe Si Si Fe Fe Si Si Fe Si Si Fe Fe, Pm, ×1, 23.64, +21.3
Fe Fe Fe Si Fe Si Si Si Si Fe Si Si Fe Si, ×4, 23.71, +52.0
Si Si Fe Si Si Fe Fe Fe Fe Fe Si Si Si Si, ×4, 23.56, +52.8
Fe Si Si Si Si Fe Fe Fe Fe Fe Si Si Si Si, ×4, 23.36, +53.0
Si Si Si Si Fe Fe Si Si Fe Fe Si Fe Fe Si, Cm, ×2, 24.03, +59.6
Fe Fe Fe Si Si Fe Fe Si Si Si Si Si Fe Si, ×4, 23.45, +59.8
Fe Si Fe Si Si Fe Fe Fe Si Si Si Si Fe Si, ×4, 23.42, +26.2
Fe Si Si Si Si Fe Fe Si Si Fe Si Fe Fe Si, ×4, 23.45, +55.3
Si Si Fe Si Si Fe Si Fe Si Fe Si Fe Si Fe, ×4, 23.52, +53.8
Fe Si Fe Si Si Fe Si Fe Fe Si Si Si Fe Si, Cm, ×2, 23.56, +47.1
Si Si Fe Si Si Fe Fe Si Si Fe Si Fe Fe Si, ×4, 23.82, +32.4
Fe Si Fe Fe Si Fe Si Fe Si Si Si Si Fe Si, ×4, 23.23, +60.2
Si Fe Fe Si Fe Fe Si Si Fe Si Si Si Fe Si, Cm, ×2, 24.24, +61.0
Si Fe Si Si Fe Fe Si Si Si Fe Si Si Fe Fe, ×4, 24.43, +50.1
Fe Si Fe Si Si Fe Fe Fe Si Si Si Fe Si Si, ×4, 23.38, +52.8
Si Si Fe Si Fe Fe Fe Si Fe Si Si Si Fe Si, ×4, 24.64, +53.1
Si Si Si Si Si Fe Fe Si Fe Fe Si Si Fe Fe, Cm, ×2, 23.85, +50.5
Fe Si Fe Si Si Fe Si Fe Fe Fe Si Si Si Si, ×4, 23.50, +32.9
Fe Si Fe Si Fe Fe Si Fe Si Si Si Si Fe Si, Cm, ×2, 23.51, +45.3
Si Si Fe Si Fe Fe Si Si Si Fe Si Fe Fe Si, Pm, ×1, 23.91, +44.6
Fe Si Fe Si Si Fe Fe Fe Si Fe Si Si Si Si, Cm, ×2, 22.86, +20.0
Fe Si Fe Fe Si Si Si Fe Si Fe Si Si Fe Si, Cm, ×2, 23.07, +37.7
Fe Si Si Si Si Si Fe Fe Fe Si Si Fe Si Fe, Cm, ×2, 23.55, +53.3, left the framework
Fe Si Fe Si Si Si Fe Fe Si Fe Si Fe Si Si, ×4, 23.41, +56.6
Fe Si Fe Si Si Si Si Fe Fe Fe Si Fe Si Si, Cm, ×2, 23.36, +58.4
Fe Si Fe Si Si Fe Si Si Si Fe Si Fe Si Fe, ×4, 23.51, +53.7
Si Si Si Si Fe Fe Fe Si Si Si Si Fe Fe Fe, Pm, ×1, 24.31, +47.9, left the framework
Fe Si Fe Si Si Fe Fe Si Si Fe Fe Si Si Si, ×4, 22.96, +53.8
Si Si Fe Si Fe Fe Fe Si Fe Fe Si Si Si Si, ×4, 24.36, +56.6
Fe Si Si Si Si Fe Fe Fe Fe Si Si Si Si Fe, ×4, 23.10, +58.1, left the framework

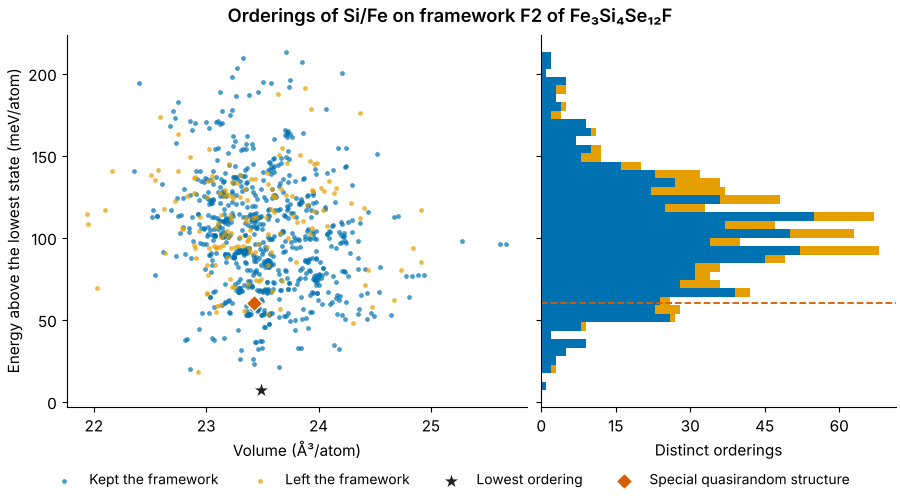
The 879 distinct orderings of Si/Fe in the 40-atom cell of framework F2 lie from +7.1 to +213.4 meV/atom once relaxed. The special quasirandom structure lies at +59.8. The mean over all arrangements is +101.9. In 159 the atoms left the framework.
